# Polymorphs under pressure: ErAs3O9, polymorph S2

The nominal charges in ErAs3O9 are Er +3, As +5 and O -2.

## The polymorphs of ErAs3O9 under pressure

Pressure favours the denser polymorph, since its free energy rises at a rate equal to its volume. All are counted from S2, which has the lowest free energy at 300 K among those calculated in DFT, though it need not have the lowest static energy. To first order, one that lies ΔF above it and differs in volume by ΔV overtakes it at P = −ΔF/ΔV, where one GPa times one Å³ is 6.2415 meV. The static energy ΔE gives a second estimate, without vibrations or the orderings' entropy.

No new runs are needed for this. A static energy is that of the polymorph's lowest state, as it was relaxed for the ranking in r²SCAN+rVV10, with the 4f shell of Er in the core, with no spin–orbit coupling, and a volume is the mean over its states by their shares at 300 K. The free energies are those of the polymorphs' ranking, which adds the learned potential's harmonic vibrations and the orderings' entropy to DFT's energies. A relaxation settles a volume only roughly, so a ΔV within a chosen 0.5%, here 0.057 Å³/atom, is taken to leave the crossing unresolved.

| polymorph | volume (Å³/atom) | ΔV (Å³/atom) | ΔF at 300 K (meV/atom) | static ΔE (meV/atom) | crossing at 300 K (GPa) | static crossing (GPa) |
| --- | --- | --- | --- | --- | --- | --- |
| S2 | 11.322 | 0.000 | 0.00 | 0.00 | — | — |
| S1 | 11.393 | +0.071 | +0.44 | +0.12 | none | none |
| S3 | 11.350 | +0.028 | +2.24 | +1.02 | unresolved | unresolved |
| S6 | 11.300 | -0.022 | +5.12 | +4.11 | unresolved | unresolved |
| S7 | 11.296 | -0.026 | +5.63 | +4.71 | unresolved | unresolved |
| S4 | 11.310 | -0.012 | +5.91 | +4.55 | unresolved | unresolved |
| S5 | 11.272 | -0.050 | +6.14 | +5.10 | unresolved | unresolved |
| S8 | 11.226 | -0.096 | +9.99 | +9.23 | 16.67 | 15.40 |
| S11 | 12.017 | +0.695 | +24.88 | +31.12 | none | none |
| S13 | 14.899 | +3.577 | +29.42 | +46.93 | none | none |
| S12 | 15.453 | +4.131 | +29.66 | +47.12 | none | none |
| S15 | 15.197 | +3.875 | +33.53 | +51.80 | none | none |
| S30 | 13.627 | +2.305 | +44.02 | +60.90 | none | none |

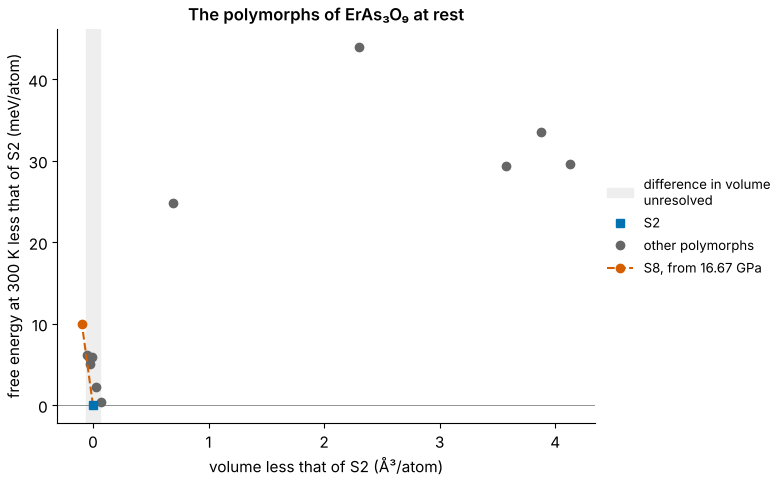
Each polymorph's free energy at 300 K against its static volume, both counted from those of S2. Pressure favours the points to the left. A dashed line leads to each polymorph that takes over, and its steepness is proportional to the pressure at which it does.

First order neglects that two polymorphs may compress differently, so it holds only at a pressure that is small beside the bulk modulus. That of S2 is 134.7 GPa, and the order is followed to a fifth of it, 26.9 GPa. At 300 K, S8 takes over from S2 at 9.99/(0.096 × 6.2415) = 16.67 GPa. Moving their difference in volume by 0.057 either way makes that 10.46 to above 26.9 GPa, and each meV per atom of error in their free energies moves it by 1.67 GPa. Allowing for a volume that is up to 0.057 Å³/atom smaller than calculated, S3, S6, S7, S4 and S5 might overtake S2 below 16.67 GPa. Allowing for a volume that is up to 0.057 Å³/atom smaller than calculated, S5 might overtake S8 below 26.9 GPa.

warning: A takeover at over about a twelfth of the bulk modulus can be far off in first order, or not happen at all. The less dense polymorph is often the softer, so the difference in volume shrinks under pressure, which no range here covers.

### Beyond first order

S2 and S1 have equations of state, so each one's static enthalpy is its energy at rest plus the integral of V over P along its fitted Birch–Murnaghan curve. Their energies were calculated again for those runs, for their main orderings, with their own k-meshes and in r²SCAN+rVV10, so the differences need not be those of the first table. VASP's energies of the unstrained cells, in eV, are:

```
S2, 26 atoms
   1 F= -.30618529E+03 E0= -.30618529E+03  d E =-.928929E-36
S1, 26 atoms
   1 F= -.30618318E+03 E0= -.30618318E+03  d E =-.359847E-12
```

With the fits, they give:

| polymorph | energy relative to S2 (meV/atom) | volume (Å³/atom) | K (GPa) | K′ | fitted up to (GPa) |
| --- | --- | --- | --- | --- | --- |
| S2 | 0.00 | 11.322 | 134.7 ± 0.2 | 4.27 | 15.02 |
| S1 | +0.08 | 11.391 | 136.5 ± 0.1 | 4.32 | 14.98 |

In meV per atom, the integrals and the enthalpies are:

|  | 0 GPa | 0.25 GPa | 0.5 GPa | 1 GPa | 2 GPa | 3 GPa | 5 GPa | 7 GPa | 10 GPa |
| --- | --- | --- | --- | --- | --- | --- | --- | --- | --- |
| integral for S2 | 0.0 | 17.6 | 35.3 | 70.4 | 140.3 | 209.7 | 347.2 | 482.8 | 683.3 |
| integral for S1 | 0.0 | 17.8 | 35.5 | 70.8 | 141.2 | 211.0 | 349.4 | 486.0 | 687.8 |
| enthalpy of S1 relative to S2 | 0.1 | 0.2 | 0.3 | 0.5 | 1.0 | 1.4 | 2.3 | 3.2 | 4.6 |

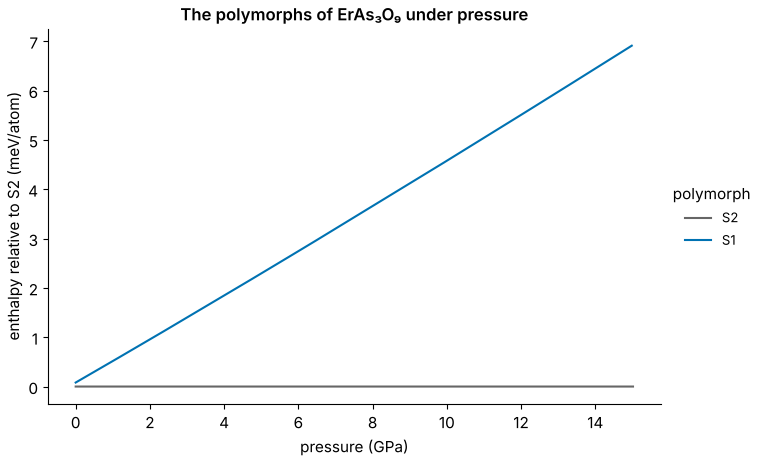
The static enthalpy of each polymorph that has an equation of state, relative to that of S2, up to the highest pressure that was fitted for both.

Without vibrations, S1 is above S2 at every pressure from 0 to 14.98 GPa. Its thermal term is its ΔF less the static difference between the two main orderings in the polymorphs' ranking, 0.44 − 0.12 = +0.32 meV per atom, which puts it at +0.40 at 300 K and no pressure. With that term held fixed, S1 is above S2 at every pressure from 0 to 14.98 GPa.

### How far to trust it

The thermal terms are the learned potential's and harmonic, which is poor for a polymorph with soft modes, and nothing here measures their error. The volumes are static ones at rest, so thermal expansion is left out. Only polymorphs that were calculated in DFT are compared, so a denser one that is high at rest would be missed, and so would decomposition into other compounds.
